# Thermal expansion and heat capacity: Dy5Al2N3F12, polymorph S1

The nominal charges in Dy5Al2N3F12 are Dy +3, Al +3, N -3 and F -1.

The phonons here are calculated in the learned interatomic potential that was used for the structure search.

A harmonic crystal doesn't expand. A real one does because its frequencies change with strain, so that straining it can lower the phonons' free energy at the cost of some elastic energy. Two routes are taken. The first expands to first order about the static structure, which gives every direction. The second finds the least of the free energy over several volumes, which also gives the bulk modulus against temperature, but it keeps the static shape of the cell at each volume. Neither includes the change of frequency that the phonons' own amplitudes bring.

## Polymorph S1

The structure (P1, 44 atoms) was taken from DFT and relaxed again in the learned potential, since phonons need a structure at rest in the forces that are used. Its volume went from 13.226 to 13.516 Å³ per atom, a change of 2.2%, and the furthest that an atom moved within the cell was 0.093 Å. The conventional cell is then a = 5.959, b = 7.881 and c = 13.381 Å, with α = 73.2°, β = 87.2° and γ = 81.4°.

The force constants come from moving each of the 44 atoms of the primitive cell by ±0.02 Å along three axes, in a supercell of 3212 atoms whose shortest repeat is 36.0 Å. On a mesh of 10×8×4 wave vectors, which avoids Γ, the frequencies reach 25.69 THz and average 9.00 THz. The lowest is 0.31 THz, so none is imaginary.

The mesh's modes are spread as follows, per atom of the crystal. Each mode is divided among the elements by their shares of its kinetic energy.

| Frequency (THz) | All | N | F | Al | Dy |
| --- | --- | --- | --- | --- | --- |
| 0.00 to 0.86 | 0.0074 | 0.0002 | 0.0016 | 0.0003 | 0.0053 |
| 0.86 to 1.71 | 0.0784 | 0.0011 | 0.0184 | 0.0014 | 0.0575 |
| 1.71 to 2.57 | 0.1509 | 0.0028 | 0.0342 | 0.0030 | 0.1108 |
| 2.57 to 3.43 | 0.2332 | 0.0031 | 0.0712 | 0.0037 | 0.1553 |
| 3.43 to 4.28 | 0.2132 | 0.0026 | 0.0884 | 0.0036 | 0.1186 |
| 4.28 to 5.14 | 0.2268 | 0.0029 | 0.1290 | 0.0056 | 0.0893 |
| 5.14 to 5.99 | 0.1855 | 0.0037 | 0.1300 | 0.0069 | 0.0449 |
| 5.99 to 6.85 | 0.1771 | 0.0053 | 0.1337 | 0.0122 | 0.0259 |
| 6.85 to 7.71 | 0.1240 | 0.0061 | 0.0911 | 0.0149 | 0.0119 |
| 7.71 to 8.56 | 0.1835 | 0.0079 | 0.1456 | 0.0142 | 0.0158 |
| 8.56 to 9.42 | 0.1893 | 0.0073 | 0.1580 | 0.0116 | 0.0124 |
| 9.42 to 10.28 | 0.1803 | 0.0197 | 0.1300 | 0.0198 | 0.0108 |
| 10.28 to 11.13 | 0.1615 | 0.0196 | 0.1158 | 0.0185 | 0.0076 |
| 11.13 to 11.99 | 0.1375 | 0.0184 | 0.0966 | 0.0180 | 0.0044 |
| 11.99 to 12.85 | 0.1456 | 0.0204 | 0.1037 | 0.0172 | 0.0043 |
| 12.85 to 13.70 | 0.0991 | 0.0171 | 0.0677 | 0.0124 | 0.0020 |
| 13.70 to 14.56 | 0.0855 | 0.0195 | 0.0543 | 0.0098 | 0.0019 |
| 14.56 to 15.42 | 0.0690 | 0.0199 | 0.0359 | 0.0118 | 0.0013 |
| 15.42 to 16.27 | 0.0389 | 0.0105 | 0.0182 | 0.0100 | 0.0003 |
| 16.27 to 17.13 | 0.0432 | 0.0237 | 0.0078 | 0.0112 | 0.0004 |
| 17.13 to 17.98 | 0.0295 | 0.0199 | 0.0015 | 0.0078 | 0.0002 |
| 17.98 to 18.84 | 0.0131 | 0.0098 | 0.0006 | 0.0026 | 0.0001 |
| 18.84 to 19.70 | 0.0091 | 0.0063 | 0.0001 | 0.0026 | 0.0000 |
| 19.70 to 20.55 | 0.0291 | 0.0211 | 0.0003 | 0.0075 | 0.0001 |
| 20.55 to 21.41 | 0.0464 | 0.0292 | 0.0011 | 0.0159 | 0.0002 |
| 21.41 to 22.27 | 0.0108 | 0.0076 | 0.0002 | 0.0029 | 0.0000 |
| 22.27 to 23.12 | 0.0156 | 0.0110 | 0.0001 | 0.0045 | 0.0000 |
| 23.12 to 23.98 | 0.0406 | 0.0313 | 0.0004 | 0.0089 | 0.0001 |
| 23.98 to 24.84 | 0.0328 | 0.0276 | 0.0003 | 0.0048 | 0.0001 |
| 24.84 to 25.69 | 0.0428 | 0.0332 | 0.0004 | 0.0090 | 0.0001 |

### Heat capacity and entropy

With x = hν/kT, a mode adds k·x²eˣ/(eˣ − 1)² to the heat capacity, k[x/(eˣ − 1) − ln(1 − e⁻ˣ)] to the entropy, and hν/2 + kT ln(1 − e⁻ˣ) to the free energy. These are averaged over the mesh, and given per atom. The mean square frequency is 112.74 THz², which corresponds to a Debye temperature of (h/k)·√(5⟨ν²⟩/3) = 658 K.

| T (K) | Free energy (meV) | Energy (meV) | Entropy (k) | Cv (k) | Cv (J/(g K)) |
| --- | --- | --- | --- | --- | --- |
| 0 | 55.82 | 55.82 | 0.0000 | 0.0000 | 0.0000 |
| 30 | 55.76 | 55.97 | 0.0811 | 0.1954 | 0.0314 |
| 40 | 55.66 | 56.20 | 0.1564 | 0.3377 | 0.0544 |
| 50 | 55.49 | 56.56 | 0.2478 | 0.4875 | 0.0785 |
| 75 | 54.67 | 58.01 | 0.5156 | 0.8543 | 0.1375 |
| 100 | 53.25 | 60.21 | 0.8079 | 1.1862 | 0.1909 |
| 125 | 51.19 | 63.08 | 1.1041 | 1.4711 | 0.2368 |
| 150 | 48.50 | 66.51 | 1.3940 | 1.7081 | 0.2749 |
| 200 | 41.30 | 74.69 | 1.9371 | 2.0613 | 0.3318 |
| 250 | 31.88 | 84.11 | 2.4244 | 2.2991 | 0.3700 |
| 300 | 20.48 | 94.39 | 2.8589 | 2.4624 | 0.3963 |
| 350 | 7.31 | 105.26 | 3.2476 | 2.5776 | 0.4149 |
| 400 | −7.45 | 116.56 | 3.5975 | 2.6610 | 0.4283 |
| 450 | −23.64 | 128.16 | 3.9147 | 2.7229 | 0.4383 |
| 500 | −41.14 | 140.00 | 4.2041 | 2.7697 | 0.4458 |
| 600 | −79.63 | 164.17 | 4.7153 | 2.8345 | 0.4562 |
| 700 | −122.20 | 188.79 | 5.1555 | 2.8757 | 0.4629 |
| 800 | −168.33 | 213.69 | 5.5415 | 2.9035 | 0.4673 |
| 900 | −217.59 | 238.80 | 5.8846 | 2.9229 | 0.4705 |
| 1000 | −269.65 | 264.05 | 6.1934 | 2.9371 | 0.4727 |

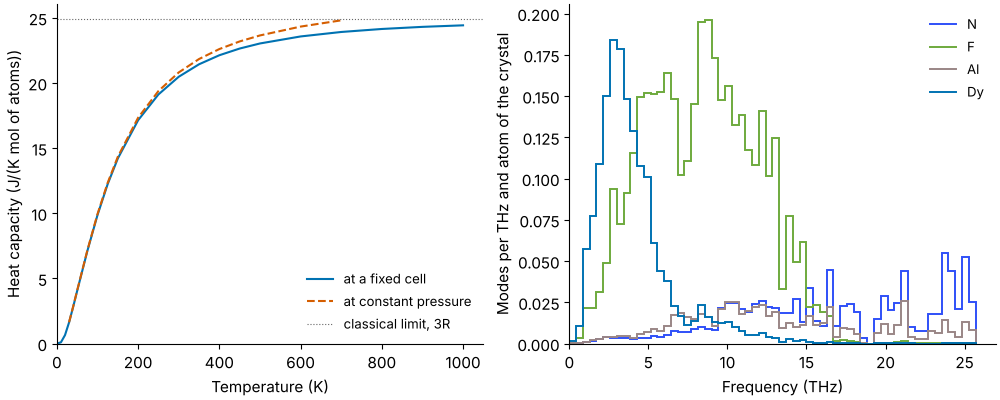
The lattice's heat capacity in S1 (left), and the density of the phonons from which it comes, divided among the elements by their shares of each mode's kinetic energy (right). The curve at constant pressure ends before the strain from warming passes 1.7% in the mean or 3% in one direction.

### Stiffness

The cell was strained by ±0.6% in each of the six Voigt directions, with shears as engineering strains, and its atoms were relaxed each time. x, y and z are the Cartesian axes in which the conventional cell's unit vectors are a = (1.000, 0.000, 0.000), b = (0.150, 0.989, 0.000), c = (0.049, 0.285, 0.957). Stresses are in GPa, and positive in tension.

| Strain | xx | yy | zz | yz | xz | xy | Energy (meV/atom) | Largest shift (Å) |
| --- | --- | --- | --- | --- | --- | --- | --- | --- |
| +xx | 0.927 | 0.292 | 0.359 | −0.007 | 0.012 | 0.010 | 0.240 | 0.017 |
| −xx | −0.949 | −0.306 | −0.373 | 0.004 | −0.010 | −0.009 | 0.244 | 0.017 |
| +yy | 0.294 | 0.699 | 0.242 | 0.017 | −0.022 | 0.122 | 0.181 | 0.039 |
| −yy | −0.304 | −0.685 | −0.251 | −0.031 | 0.036 | −0.129 | 0.178 | 0.047 |
| +zz | 0.356 | 0.237 | 0.887 | −0.007 | 0.018 | 0.060 | 0.231 | 0.021 |
| −zz | −0.376 | −0.255 | −0.923 | 0.005 | −0.018 | −0.062 | 0.238 | 0.019 |
| +yz | −0.005 | 0.025 | −0.008 | 0.135 | 0.108 | −0.005 | 0.042 | 0.054 |
| −yz | 0.006 | −0.024 | 0.003 | −0.185 | −0.061 | 0.003 | 0.050 | 0.032 |
| +xz | 0.013 | −0.031 | 0.018 | 0.062 | 0.223 | 0.002 | 0.060 | 0.033 |
| −xz | −0.009 | 0.027 | −0.014 | −0.105 | −0.182 | −0.005 | 0.053 | 0.051 |
| +xy | 0.011 | 0.126 | 0.061 | −0.007 | 0.006 | 0.247 | 0.067 | 0.016 |
| −xy | −0.007 | −0.124 | −0.060 | 0.002 | −0.001 | −0.251 | 0.068 | 0.015 |

Each column of the stiffness is the difference between two such stresses over 0.012. So C₁₁ = (0.927 − (−0.949))/0.012 = 156.3 GPa. Making the matrix symmetric and giving it the relaxed structure's symmetry changes no entry by more than 0.2 GPa.

| C (GPa) | xx | yy | zz | yz | xz | xy |
| --- | --- | --- | --- | --- | --- | --- |
| xx | 156.3 | 49.8 | 61.0 | −0.9 | 1.8 | 1.5 |
| yy | 49.8 | 115.3 | 41.0 | 4.1 | −4.9 | 20.9 |
| zz | 61.0 | 41.0 | 150.9 | −1.0 | 2.9 | 10.1 |
| yz | −0.9 | 4.1 | −1.0 | 26.7 | 14.0 | −0.7 |
| xz | 1.8 | −4.9 | 2.9 | 14.0 | 33.7 | 0.6 |
| xy | 1.5 | 20.9 | 10.1 | −0.7 | 0.6 | 41.5 |

Its least eigenvalue is 14.8 GPa, so it resists every strain. Its inverse is the compliance S, and one over the sum of S's upper left nine entries is the static bulk modulus under even pressure, 73.3 GPa.

### Grüneisen parameters

The force constants were calculated again in each of the twelve strained cells. A mode with eigenvector e and angular frequency ω then has γᵢ = −⟨e|∂D/∂εᵢ|e⟩/(2ω²) = −∂ln ω/∂εᵢ, where D is the dynamical matrix, and its volume parameter is the mean of γ along x, y and z. The optical modes at Γ are these. Modes within 0.005 THz share their mean. No separate long-range electric term is added to the phonons, so the splitting of longitudinal from transverse optical modes is missing at Γ and rough near it.

| Mode | THz | Mostly | γ xx | γ yy | γ zz | γ volume |
| --- | --- | --- | --- | --- | --- | --- |
| 4 | 1.05 | Dy 70% | −0.90 | −5.19 | −0.52 | −2.20 |
| 5 | 1.67 | Dy 65% | −0.84 | −0.77 | −1.36 | −0.99 |
| 6 | 1.68 | Dy 67% | −0.56 | −0.47 | −0.98 | −0.67 |
| 7 | 1.88 | Dy 72% | −1.02 | −1.97 | −0.47 | −1.15 |
| 8 | 2.16 | Dy 71% | −4.02 | −1.79 | −2.00 | −2.60 |
| 9 | 2.34 | Dy 80% | 0.26 | 0.36 | 1.61 | 0.74 |
| 10 | 2.61 | Dy 64% | 0.34 | −0.03 | −0.37 | −0.02 |
| 11 | 2.72 | Dy 69% | 0.36 | 0.68 | 0.23 | 0.42 |
| 12 | 2.74 | F 63% | −1.96 | 0.75 | −1.43 | −0.88 |
| 13 | 2.84 | Dy 62% | −0.05 | 0.36 | 0.28 | 0.20 |
| 14 | 2.88 | Dy 64% | −0.71 | −0.65 | −0.43 | −0.59 |
| 15 | 2.93 | Dy 85% | 1.05 | 0.42 | −1.05 | 0.14 |
| 16 | 2.95 | Dy 70% | −0.27 | −0.46 | 0.08 | −0.22 |
| 17 | 3.00 | Dy 70% | 0.59 | 0.91 | 0.88 | 0.79 |
| 18 | 3.19 | Dy 74% | 0.24 | 0.08 | 0.59 | 0.30 |
| 19 | 3.25 | Dy 71% | 0.56 | 0.60 | 0.70 | 0.62 |
| 20 | 3.36 | Dy 53% | 0.32 | 0.07 | 0.77 | 0.39 |
| 21 | 3.39 | Dy 71% | 0.63 | 0.94 | 1.71 | 1.09 |
| 22 | 3.48 | Dy 57% | −0.15 | 0.10 | 0.01 | −0.02 |
| 23 | 3.59 | Dy 67% | 0.15 | 0.30 | 0.59 | 0.35 |
| 24 | 3.62 | Dy 78% | 1.00 | 1.13 | 1.42 | 1.18 |
| 25 | 3.73 | F 64% | 0.66 | 1.33 | 0.20 | 0.73 |
| 26 | 3.79 | F 59% | 0.85 | 1.36 | 0.39 | 0.87 |
| 27 | 4.01 | Dy 52% | 0.67 | 0.14 | 0.67 | 0.49 |
| 28 | 4.08 | Dy 55% | 0.36 | 0.06 | 1.30 | 0.57 |
| 29 | 4.12 | Dy 50% | 0.04 | 0.29 | 1.13 | 0.49 |
| 30 | 4.23 | Dy 68% | 0.92 | 1.12 | 1.04 | 1.03 |
| 31 | 4.36 | F 48% | 0.43 | 0.79 | 1.05 | 0.76 |
| 32 | 4.38 | Dy 59% | 0.60 | 1.01 | 1.02 | 0.88 |
| 33 | 4.49 | F 63% | −0.28 | 0.23 | 0.25 | 0.06 |
| 34 | 4.53 | F 69% | 0.32 | 0.57 | 0.67 | 0.52 |
| 35 | 4.66 | F 68% | 0.39 | 0.95 | 0.55 | 0.63 |
| 36 | 4.68 | Dy 47% | 0.69 | 1.21 | 0.85 | 0.92 |
| 37 | 4.73 | F 67% | 0.80 | 0.71 | 0.85 | 0.79 |
| 38 | 4.91 | Dy 70% | 0.81 | 0.80 | 1.69 | 1.10 |
| 39 | 4.94 | F 53% | 0.83 | 0.81 | 0.84 | 0.83 |
| 40 | 5.05 | F 50% | 0.91 | 0.32 | 0.86 | 0.70 |
| 41 | 5.14 | F 61% | 0.31 | 0.92 | 0.24 | 0.49 |
| 42 | 5.27 | F 64% | 1.03 | 0.01 | 0.36 | 0.47 |
| 43 | 5.31 | F 76% | 1.05 | 0.32 | 0.11 | 0.49 |
| 44 | 5.35 | F 68% | 0.84 | 1.27 | 0.47 | 0.86 |
| 45 | 5.45 | F 68% | 0.64 | 1.22 | 0.79 | 0.89 |
| 46 | 5.48 | F 74% | 0.55 | 0.99 | 0.34 | 0.63 |
| 47 | 5.59 | F 71% | 0.74 | 1.15 | 1.29 | 1.06 |
| 48 | 5.90 | F 87% | 1.07 | 0.77 | 0.66 | 0.84 |
| 49 | 6.00 | F 63% | 0.92 | 2.17 | 1.34 | 1.48 |
| 50 | 6.04 | F 67% | 0.41 | 0.31 | 0.32 | 0.34 |
| 51 | 6.14 | F 73% | 1.16 | 1.00 | 0.91 | 1.02 |
| 52 | 6.17 | F 75% | 1.41 | 0.85 | 0.95 | 1.07 |
| 53 | 6.44 | F 75% | 0.89 | 0.44 | 0.43 | 0.59 |
| 54 | 6.50 | F 64% | 0.86 | 0.59 | 0.61 | 0.69 |
| 55 | 6.67 | F 86% | 1.64 | 0.84 | 1.09 | 1.19 |
| 56 | 6.72 | F 91% | 1.20 | 0.77 | 1.12 | 1.03 |
| 57 | 6.90 | F 79% | 1.47 | 1.40 | 1.19 | 1.35 |
| 58 | 6.97 | F 81% | 1.33 | 1.04 | 0.83 | 1.07 |
| 59 | 7.08 | F 42% | 0.68 | 0.59 | 1.01 | 0.76 |
| 60 | 7.11 | F 78% | 1.82 | 1.46 | 2.04 | 1.77 |
| 61 | 7.52 | F 74% | 1.12 | 1.22 | 1.13 | 1.16 |
| 62 | 7.69 | F 89% | 1.68 | 1.35 | 2.10 | 1.71 |
| 63 | 7.74 | F 77% | 1.67 | 1.36 | 1.60 | 1.54 |
| 64 | 7.79 | F 80% | 1.10 | 1.14 | 0.49 | 0.91 |
| 65 | 7.92 | F 85% | 1.26 | 1.03 | 1.58 | 1.29 |
| 66 | 8.16 | F 86% | 1.27 | 1.43 | 1.41 | 1.37 |
| 67 | 8.33 | F 72% | 1.34 | 1.05 | 0.96 | 1.12 |
| 68 | 8.36 | F 70% | 1.26 | 1.01 | 1.05 | 1.11 |
| 69 | 8.49 | F 79% | 1.36 | 1.04 | 1.41 | 1.27 |
| 70 | 8.55 | F 80% | 1.70 | 1.31 | 1.58 | 1.53 |
| 71 | 8.65 | F 89% | 1.59 | 1.35 | 1.52 | 1.49 |
| 72 | 8.71 | F 87% | 1.63 | 1.24 | 1.07 | 1.31 |
| 73 | 8.81 | F 82% | 2.07 | 1.12 | 1.09 | 1.42 |
| 74 | 8.89 | F 90% | 1.73 | 1.01 | 1.43 | 1.39 |
| 75 | 9.01 | F 90% | 2.22 | 1.44 | 1.72 | 1.79 |
| 76 | 9.18 | F 87% | 1.89 | 1.76 | 1.54 | 1.73 |
| 77 | 9.24 | F 89% | 2.01 | 1.70 | 1.50 | 1.74 |
| 78 | 9.33 | F 84% | 1.19 | 1.00 | 1.73 | 1.31 |
| 79 | 9.40 | F 87% | 1.50 | 1.48 | 1.83 | 1.60 |
| 80 | 9.62 | F 79% | 1.17 | 0.98 | 0.75 | 0.97 |
| 81 | 9.68 | F 64% | 1.39 | 1.46 | 1.42 | 1.43 |
| 82 | 9.74 | F 91% | 1.53 | 1.47 | 1.53 | 1.51 |
| 83 | 9.93 | F 66% | 1.37 | 0.91 | 1.24 | 1.18 |
| 84 | 9.96 | F 54% | 1.01 | 0.75 | 1.32 | 1.03 |
| 85 | 10.13 | F 69% | 1.19 | 1.19 | 1.36 | 1.25 |
| 86 | 10.23 | F 64% | 1.44 | 1.11 | 1.14 | 1.23 |
| 87 | 10.37 | F 83% | 1.29 | 1.11 | 1.35 | 1.25 |
| 88 | 10.41 | N 56% | 1.37 | 0.87 | 0.49 | 0.91 |
| 89 | 10.49 | F 89% | 1.28 | 0.97 | 1.17 | 1.14 |
| 90 | 10.60 | F 79% | 1.21 | 0.73 | 1.21 | 1.05 |
| 91 | 10.77 | F 86% | 1.35 | 0.89 | 1.35 | 1.20 |
| 92 | 10.83 | F 91% | 1.21 | 1.35 | 0.93 | 1.16 |
| 93 | 11.05 | F 92% | 0.31 | 0.56 | 0.76 | 0.55 |
| 94 | 11.20 | F 76% | 0.82 | 0.68 | 1.19 | 0.90 |
| 95 | 11.53 | F 62% | 0.57 | 0.55 | 0.88 | 0.66 |
| 96 | 11.59 | F 60% | 0.48 | 0.40 | 0.67 | 0.52 |
| 97 | 11.72 | F 93% | 1.21 | 1.11 | 1.00 | 1.11 |
| 98 | 11.76 | F 40% | 0.77 | 0.51 | 0.74 | 0.67 |
| 99 | 11.84 | F 92% | 1.08 | 0.86 | 1.31 | 1.08 |
| 100 | 11.98 | F 77% | 0.91 | 0.75 | 1.83 | 1.16 |
| 101 | 12.04 | F 90% | 1.03 | 1.05 | 1.68 | 1.25 |
| 102 | 12.16 | Al 39% | 0.48 | 0.45 | 0.69 | 0.54 |
| 103 | 12.31 | F 88% | 0.95 | 0.93 | 1.49 | 1.12 |
| 104 | 12.60 | F 62% | 1.01 | 1.19 | 1.18 | 1.13 |
| 105 | 12.64 | F 67% | 1.08 | 1.09 | 1.35 | 1.17 |
| 106 | 12.86 | F 73% | 1.32 | 1.08 | 1.02 | 1.14 |
| 107 | 12.93 | F 79% | 0.79 | 0.91 | 1.84 | 1.18 |
| 108 | 13.10 | F 74% | 1.44 | 1.00 | 0.94 | 1.13 |
| 109 | 13.35 | Al 34% | 0.53 | 0.53 | 0.70 | 0.58 |
| 110 | 13.50 | F 58% | 0.94 | 1.11 | 1.35 | 1.14 |
| 111 | 13.85 | F 84% | 0.61 | 0.52 | 1.01 | 0.72 |
| 112 | 14.06 | F 73% | 0.85 | 0.91 | 1.95 | 1.24 |
| 113 | 14.46 | N 52% | 0.53 | 0.32 | 0.68 | 0.51 |
| 114 | 14.61 | F 73% | 0.64 | 0.51 | 1.25 | 0.80 |
| 115 | 14.92 | F 86% | 0.41 | 0.17 | 0.88 | 0.49 |
| 116 | 15.15 | N 39% | 1.86 | 0.49 | 0.85 | 1.07 |
| 117 | 15.26 | N 55% | 0.64 | 0.69 | 0.94 | 0.76 |
| 118 | 15.79 | F 44% | 0.74 | 0.24 | 1.68 | 0.89 |
| 119 | 16.20 | F 46% | 0.41 | 0.25 | 1.89 | 0.85 |
| 120 | 16.37 | N 66% | 1.21 | 0.80 | 0.58 | 0.86 |
| 121 | 17.35 | N 73% | 1.57 | 0.26 | 0.64 | 0.82 |
| 122 | 18.02 | N 76% | 0.53 | 1.00 | 0.79 | 0.77 |
| 123 | 20.02 | N 50% | 1.38 | 0.54 | 0.47 | 0.80 |
| 124 | 20.59 | N 82% | 0.84 | 1.10 | 0.63 | 0.86 |
| 125 | 21.22 | N 66% | 0.60 | 1.05 | 0.57 | 0.74 |
| 126 | 21.57 | N 70% | 1.70 | 0.65 | 0.59 | 0.98 |
| 127 | 22.10 | N 67% | 1.56 | 0.78 | 0.71 | 1.02 |
| 128 | 22.82 | N 63% | 0.78 | 0.78 | 0.35 | 0.64 |
| 129 | 23.90 | N 86% | 1.11 | 0.44 | 0.34 | 0.63 |
| 130 | 24.12 | N 85% | 0.39 | 0.86 | 0.61 | 0.62 |
| 131 | 24.91 | N 82% | 1.92 | 0.75 | 0.50 | 1.06 |
| 132 | 24.96 | N 79% | 0.71 | 0.78 | 0.58 | 0.69 |

Over the whole mesh, with the branches numbered by frequency at each wave vector:

| Branch | Range (THz) | Mean γ | Its standard deviation | Heat capacity at 300 K (k) | Mostly |
| --- | --- | --- | --- | --- | --- |
| 1 | 0.31 to 1.25 | −3.45 | 3.21 | 0.998 | Dy 70% |
| 2 | 0.35 to 1.65 | 0.25 | 1.46 | 0.997 | Dy 74% |
| 3 | 0.59 to 1.75 | −0.27 | 1.00 | 0.995 | Dy 75% |
| 4 | 1.05 to 1.92 | −0.13 | 0.71 | 0.994 | Dy 76% |
| 5 | 1.36 to 2.08 | −0.10 | 0.38 | 0.993 | Dy 75% |
| 6 | 1.52 to 2.18 | −0.10 | 0.58 | 0.992 | Dy 74% |
| 7 | 1.89 to 2.29 | −0.43 | 0.75 | 0.990 | Dy 73% |
| 8 | 2.09 to 2.38 | −0.14 | 0.59 | 0.989 | Dy 75% |
| 9 | 2.22 to 2.49 | 0.02 | 0.38 | 0.988 | Dy 73% |
| 10 | 2.32 to 2.61 | 0.00 | 0.41 | 0.987 | Dy 70% |
| 11 | 2.44 to 2.69 | −0.09 | 0.42 | 0.986 | Dy 69% |
| 12 | 2.53 to 2.75 | 0.05 | 0.42 | 0.985 | Dy 66% |
| 13 | 2.63 to 2.83 | −0.01 | 0.39 | 0.984 | Dy 64% |
| 14 | 2.74 to 2.91 | −0.04 | 0.37 | 0.983 | Dy 61% |
| 15 | 2.82 to 2.96 | 0.06 | 0.41 | 0.982 | Dy 64% |
| 16 | 2.89 to 3.06 | 0.22 | 0.40 | 0.981 | Dy 66% |
| 17 | 2.98 to 3.16 | 0.35 | 0.28 | 0.980 | Dy 67% |
| 18 | 3.07 to 3.20 | 0.41 | 0.22 | 0.979 | Dy 70% |
| 19 | 3.12 to 3.31 | 0.31 | 0.23 | 0.978 | Dy 69% |
| 20 | 3.21 to 3.41 | 0.42 | 0.31 | 0.977 | Dy 70% |
| 21 | 3.30 to 3.51 | 0.47 | 0.18 | 0.976 | Dy 68% |
| 22 | 3.36 to 3.60 | 0.43 | 0.16 | 0.974 | Dy 67% |
| 23 | 3.44 to 3.68 | 0.44 | 0.17 | 0.973 | Dy 64% |
| 24 | 3.51 to 3.77 | 0.54 | 0.22 | 0.972 | Dy 59% |
| 25 | 3.62 to 3.90 | 0.60 | 0.21 | 0.970 | Dy 52% |
| 26 | 3.76 to 3.98 | 0.61 | 0.17 | 0.969 | Dy 50% |
| 27 | 3.82 to 4.03 | 0.62 | 0.14 | 0.967 | F 49% |
| 28 | 3.94 to 4.11 | 0.69 | 0.15 | 0.966 | Dy 52% |
| 29 | 4.05 to 4.23 | 0.62 | 0.18 | 0.964 | Dy 51% |
| 30 | 4.16 to 4.32 | 0.76 | 0.20 | 0.963 | Dy 53% |
| 31 | 4.25 to 4.42 | 0.71 | 0.19 | 0.961 | F 49% |
| 32 | 4.33 to 4.50 | 0.73 | 0.20 | 0.959 | F 51% |
| 33 | 4.44 to 4.58 | 0.67 | 0.20 | 0.958 | F 58% |
| 34 | 4.48 to 4.66 | 0.59 | 0.26 | 0.956 | F 63% |
| 35 | 4.59 to 4.81 | 0.59 | 0.22 | 0.955 | F 59% |
| 36 | 4.67 to 4.85 | 0.60 | 0.22 | 0.953 | F 60% |
| 37 | 4.70 to 4.93 | 0.65 | 0.19 | 0.952 | F 57% |
| 38 | 4.76 to 5.03 | 0.71 | 0.21 | 0.950 | F 58% |
| 39 | 4.92 to 5.15 | 0.74 | 0.16 | 0.948 | F 58% |
| 40 | 4.98 to 5.21 | 0.78 | 0.16 | 0.947 | F 56% |
| 41 | 5.06 to 5.29 | 0.67 | 0.19 | 0.944 | F 61% |
| 42 | 5.15 to 5.40 | 0.69 | 0.15 | 0.942 | F 61% |
| 43 | 5.18 to 5.52 | 0.72 | 0.10 | 0.940 | F 69% |
| 44 | 5.38 to 5.60 | 0.79 | 0.11 | 0.938 | F 76% |
| 45 | 5.44 to 5.77 | 0.85 | 0.17 | 0.936 | F 75% |
| 46 | 5.48 to 5.84 | 0.88 | 0.25 | 0.933 | F 72% |
| 47 | 5.61 to 5.94 | 0.87 | 0.17 | 0.930 | F 70% |
| 48 | 5.87 to 6.04 | 0.80 | 0.17 | 0.928 | F 74% |
| 49 | 5.92 to 6.20 | 1.02 | 0.15 | 0.925 | F 76% |
| 50 | 6.01 to 6.29 | 0.88 | 0.22 | 0.923 | F 73% |
| 51 | 6.10 to 6.32 | 0.87 | 0.16 | 0.921 | F 74% |
| 52 | 6.18 to 6.47 | 0.76 | 0.17 | 0.918 | F 79% |
| 53 | 6.33 to 6.67 | 0.93 | 0.25 | 0.915 | F 75% |
| 54 | 6.45 to 6.71 | 1.07 | 0.24 | 0.912 | F 73% |
| 55 | 6.56 to 6.82 | 1.13 | 0.19 | 0.910 | F 77% |
| 56 | 6.69 to 6.90 | 1.14 | 0.14 | 0.907 | F 76% |
| 57 | 6.80 to 7.10 | 1.06 | 0.16 | 0.904 | F 73% |
| 58 | 6.95 to 7.26 | 1.10 | 0.19 | 0.901 | F 71% |
| 59 | 7.00 to 7.40 | 1.25 | 0.29 | 0.897 | F 69% |
| 60 | 7.16 to 7.58 | 1.52 | 0.25 | 0.891 | F 75% |
| 61 | 7.41 to 7.74 | 1.39 | 0.25 | 0.886 | F 77% |
| 62 | 7.55 to 7.83 | 1.35 | 0.22 | 0.882 | F 79% |
| 63 | 7.71 to 8.03 | 1.33 | 0.15 | 0.879 | F 78% |
| 64 | 7.82 to 8.10 | 1.34 | 0.18 | 0.875 | F 81% |
| 65 | 7.93 to 8.19 | 1.33 | 0.12 | 0.872 | F 81% |
| 66 | 8.12 to 8.31 | 1.29 | 0.09 | 0.868 | F 79% |
| 67 | 8.21 to 8.39 | 1.26 | 0.12 | 0.865 | F 81% |
| 68 | 8.27 to 8.49 | 1.29 | 0.11 | 0.863 | F 79% |
| 69 | 8.32 to 8.57 | 1.27 | 0.14 | 0.860 | F 78% |
| 70 | 8.48 to 8.65 | 1.30 | 0.09 | 0.857 | F 79% |
| 71 | 8.55 to 8.71 | 1.38 | 0.10 | 0.855 | F 82% |
| 72 | 8.67 to 8.81 | 1.31 | 0.15 | 0.852 | F 82% |
| 73 | 8.75 to 8.95 | 1.31 | 0.12 | 0.849 | F 82% |
| 74 | 8.82 to 9.02 | 1.37 | 0.12 | 0.846 | F 84% |
| 75 | 8.96 to 9.17 | 1.48 | 0.24 | 0.842 | F 86% |
| 76 | 9.06 to 9.23 | 1.63 | 0.12 | 0.840 | F 86% |
| 77 | 9.16 to 9.36 | 1.59 | 0.16 | 0.836 | F 84% |
| 78 | 9.28 to 9.47 | 1.50 | 0.15 | 0.832 | F 81% |
| 79 | 9.38 to 9.56 | 1.46 | 0.14 | 0.828 | F 78% |
| 80 | 9.53 to 9.71 | 1.39 | 0.13 | 0.824 | F 75% |
| 81 | 9.63 to 9.82 | 1.33 | 0.10 | 0.821 | F 65% |
| 82 | 9.73 to 9.97 | 1.29 | 0.12 | 0.817 | F 72% |
| 83 | 9.84 to 10.05 | 1.23 | 0.12 | 0.813 | F 68% |
| 84 | 9.95 to 10.14 | 1.19 | 0.15 | 0.810 | F 66% |
| 85 | 10.09 to 10.26 | 1.23 | 0.15 | 0.806 | F 75% |
| 86 | 10.18 to 10.33 | 1.18 | 0.13 | 0.803 | F 75% |
| 87 | 10.26 to 10.47 | 1.11 | 0.15 | 0.799 | F 72% |
| 88 | 10.38 to 10.57 | 1.03 | 0.16 | 0.796 | F 68% |
| 89 | 10.48 to 10.68 | 1.01 | 0.14 | 0.792 | F 65% |
| 90 | 10.55 to 10.85 | 1.00 | 0.12 | 0.787 | F 71% |
| 91 | 10.65 to 10.98 | 1.10 | 0.11 | 0.783 | F 74% |
| 92 | 10.80 to 11.05 | 1.00 | 0.12 | 0.778 | F 79% |
| 93 | 11.01 to 11.17 | 0.89 | 0.13 | 0.774 | F 74% |
| 94 | 11.11 to 11.43 | 0.87 | 0.14 | 0.770 | F 74% |
| 95 | 11.19 to 11.56 | 0.78 | 0.13 | 0.765 | F 64% |
| 96 | 11.30 to 11.63 | 0.72 | 0.10 | 0.761 | F 80% |
| 97 | 11.41 to 11.88 | 0.88 | 0.19 | 0.753 | F 63% |
| 98 | 11.56 to 11.96 | 0.93 | 0.13 | 0.749 | F 62% |
| 99 | 11.85 to 12.04 | 1.06 | 0.16 | 0.744 | F 78% |
| 100 | 11.92 to 12.14 | 1.04 | 0.10 | 0.740 | F 74% |
| 101 | 12.02 to 12.22 | 1.02 | 0.14 | 0.737 | F 74% |
| 102 | 12.12 to 12.33 | 0.98 | 0.17 | 0.734 | F 68% |
| 103 | 12.23 to 12.55 | 1.05 | 0.12 | 0.728 | F 69% |
| 104 | 12.41 to 12.69 | 1.18 | 0.12 | 0.722 | F 74% |
| 105 | 12.62 to 12.84 | 1.11 | 0.18 | 0.715 | F 71% |
| 106 | 12.77 to 12.98 | 1.09 | 0.17 | 0.711 | F 70% |
| 107 | 12.91 to 13.12 | 1.14 | 0.08 | 0.706 | F 77% |
| 108 | 13.01 to 13.22 | 1.10 | 0.10 | 0.702 | F 74% |
| 109 | 13.11 to 13.38 | 1.07 | 0.13 | 0.697 | F 69% |
| 110 | 13.24 to 13.96 | 0.91 | 0.12 | 0.684 | F 47% |
| 111 | 13.70 to 14.08 | 0.85 | 0.13 | 0.672 | F 70% |
| 112 | 13.92 to 14.29 | 0.81 | 0.13 | 0.666 | F 71% |
| 113 | 14.08 to 14.45 | 0.65 | 0.09 | 0.658 | F 50% |
| 114 | 14.40 to 14.69 | 0.65 | 0.16 | 0.648 | F 74% |
| 115 | 14.63 to 15.02 | 0.61 | 0.11 | 0.639 | F 69% |
| 116 | 14.80 to 15.25 | 0.82 | 0.11 | 0.628 | N 43% |
| 117 | 15.20 to 15.77 | 0.82 | 0.07 | 0.616 | N 41% |
| 118 | 15.77 to 15.93 | 0.84 | 0.02 | 0.601 | F 48% |
| 119 | 16.21 to 16.65 | 0.84 | 0.04 | 0.581 | N 44% |
| 120 | 16.28 to 16.83 | 0.84 | 0.04 | 0.577 | N 59% |
| 121 | 16.96 to 18.21 | 0.79 | 0.04 | 0.537 | N 68% |
| 122 | 17.14 to 18.60 | 0.76 | 0.02 | 0.528 | N 71% |
| 123 | 19.51 to 20.01 | 0.80 | 0.02 | 0.463 | N 68% |
| 124 | 20.02 to 20.66 | 0.82 | 0.05 | 0.440 | N 75% |
| 125 | 20.76 to 21.36 | 0.79 | 0.04 | 0.418 | N 62% |
| 126 | 20.91 to 21.68 | 0.80 | 0.05 | 0.413 | N 64% |
| 127 | 22.10 to 23.66 | 1.02 | 0.16 | 0.361 | N 74% |
| 128 | 22.78 to 23.91 | 0.67 | 0.10 | 0.347 | N 72% |
| 129 | 23.83 to 24.37 | 0.73 | 0.15 | 0.331 | N 81% |
| 130 | 24.12 to 24.62 | 0.77 | 0.14 | 0.322 | N 86% |
| 131 | 24.75 to 25.24 | 0.91 | 0.20 | 0.305 | N 80% |
| 132 | 24.97 to 25.69 | 0.64 | 0.06 | 0.296 | N 76% |

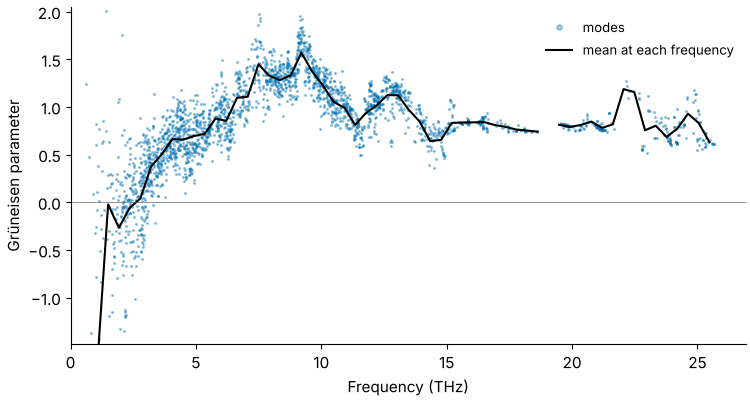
The volume Grüneisen parameters of 2,500 modes of S1 picked at random from the mesh, of which 24 lie outside the plot. A positive one softens as the crystal swells. Modes with a negative one hold 8.2% of the heat capacity at 300 K.

### Expansion to first order

Warming at a fixed cell builds up a thermal pressure, positive in compression, whose slope with temperature is Σ c·γᵢ/V over the modes, where c is a mode's heat capacity. Letting the cell yield turns that into α = S·Σ c·γ/V. At 300 K, Cv = 2.4624 k per atom and V = 13.516 Å³ per atom, so Cv/V = 2.5154 MPa/K.

| Direction | γ, weighted by heat capacity | Thermal pressure's slope (MPa/K) | α (10⁻⁶/K) |
| --- | --- | --- | --- |
| xx | 0.807 | 2.030 | 9.37 |
| yy | 0.661 | 1.663 | 1.11 |
| zz | 0.829 | 2.086 | 10.58 |
| yz | 0.331 | 0.831 | 58.30 |
| xz | −0.331 | −0.834 | −50.29 |
| xy | 0.151 | 0.379 | 7.35 |

The first three add up to a volume coefficient of 21.1×10⁻⁶/K, and the shears are engineering strains. The tensor's principal values are −33.2, 9.5, 44.7×10⁻⁶/K. Zero-point motion alone swells the static cell by 0.76% in volume. The heat capacity at constant pressure adds T·V·α·C·α, which is 0.0400 k per atom at 300 K.

| T (K) | γ = αBV/Cv | α along a (10⁻⁶/K) | along b | along c | α volume | Volume over the static one (%) | Cp (J/(K mol of atoms)) |
| --- | --- | --- | --- | --- | --- | --- | --- |
| 30 | −1.181 | 1.91 | −5.54 | 11.17 | −3.22 | 0.758 | 1.637 |
| 40 | −0.634 | 2.21 | −5.88 | 12.87 | −2.99 | 0.754 | 2.829 |
| 50 | −0.324 | 2.53 | −5.79 | 14.06 | −2.20 | 0.752 | 4.083 |
| 75 | 0.091 | 3.51 | −4.72 | 16.16 | 1.09 | 0.750 | 7.155 |
| 100 | 0.299 | 4.62 | −3.31 | 17.74 | 4.95 | 0.758 | 9.938 |
| 125 | 0.416 | 5.64 | −2.01 | 19.05 | 8.53 | 0.775 | 12.333 |
| 150 | 0.485 | 6.52 | −0.92 | 20.14 | 11.56 | 0.800 | 14.332 |
| 200 | 0.559 | 7.84 | 0.66 | 21.73 | 16.06 | 0.870 | 17.332 |
| 250 | 0.594 | 8.74 | 1.69 | 22.77 | 19.04 | 0.958 | 19.377 |
| 300 | 0.614 | 9.38 | 2.39 | 23.45 | 21.06 | 1.059 | 20.806 |
| 350 | 0.625 | 9.83 | 2.88 | 23.91 | 22.47 | 1.168 | 21.835 |
| 400 | 0.633 | 10.16 | 3.23 | 24.24 | 23.49 | 1.283 | 22.600 |
| 450 | 0.638 | 10.40 | 3.49 | 24.47 | 24.23 | 1.402 | 23.184 |
| 500 | 0.642 | 10.59 | 3.68 | 24.65 | 24.80 | 1.525 | 23.645 |
| 600 | 0.647 | 10.85 | 3.95 | 24.89 | 25.57 | 1.777 | 24.323 |
| 700 | 0.650 | 11.02 | 4.13 | 25.03 | 26.07 | 2.035 | 24.804 |

Under 30 K the mesh is too coarse for the few modes that count. By 800 K the strain from warming has passed 1.7% in the mean or 3% in one direction, and a theory of first order gives no value.

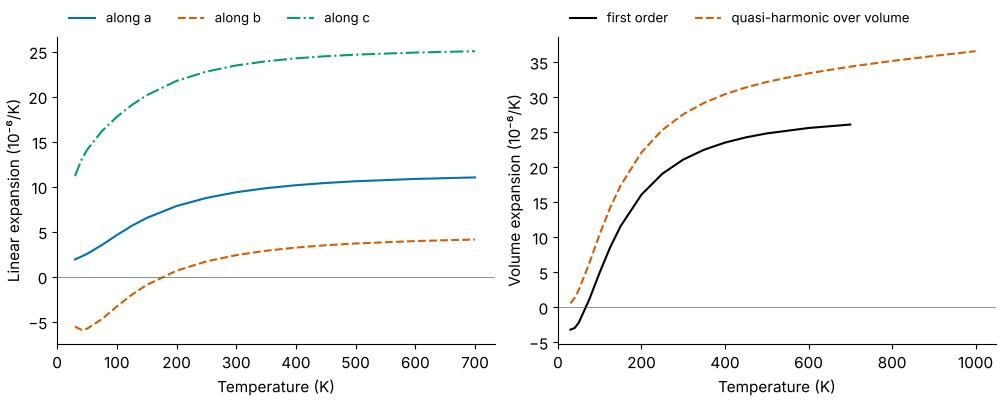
The coefficients of thermal expansion of S1, along the conventional cell's axes to first order (left) and of its volume (right). The first-order curves end before the strain from warming passes 1.7% in the mean or 3% in one direction. The quasi-harmonic curve ends where its least free energy leaves the volumes in the fit, or at 1,000 K.

### The quasi-harmonic approximation over volume

At each of these volumes the cell's shape and the atoms were relaxed in the static potential, and the phonons were calculated again. Energies are in meV per atom, the static one being measured from the static minimum.

| Change (%) | Volume (Å³/atom) | Static energy | Static pressure (GPa) | Lowest mode (THz) | Mean (THz) | Phonons' free energy at 0 K | 300 K | 600 K | 900 K | In the fit |
| --- | --- | --- | --- | --- | --- | --- | --- | --- | --- | --- |
| −3.5 | 13.043 | 3.91 | 2.753 | 0.31 | 9.275 | 57.54 | 23.13 | −75.11 | −211.04 | yes |
| −2.0 | 13.245 | 1.24 | 1.498 | 0.29 | 9.151 | 56.77 | 21.88 | −77.27 | −214.18 | yes |
| −1.0 | 13.381 | 0.31 | 0.723 | 0.27 | 9.073 | 56.29 | 21.11 | −78.59 | −216.09 | yes |
| 0.0 | 13.516 | 0.00 | 0.000 | 0.31 | 8.998 | 55.82 | 20.49 | −79.63 | −217.58 | yes |
| 1.0 | 13.651 | 0.31 | −0.722 | 0.30 | 8.921 | 55.34 | 19.75 | −80.89 | −219.41 | yes |
| 2.0 | 13.786 | 1.20 | −1.383 | 0.30 | 8.847 | 54.88 | 18.97 | −82.25 | −221.39 | yes |
| 3.5 | 13.989 | 3.53 | −2.306 | 0.31 | 8.741 | 54.22 | 17.93 | −84.05 | −224.01 | yes |
| 5.0 | 14.192 | 7.02 | −3.196 | 0.31 | 8.632 | 53.55 | 16.79 | −86.05 | −226.93 | yes |
| 7.0 | 14.462 | 13.31 | −4.247 | 0.30 | 8.497 | 52.71 | 15.41 | −88.48 | −230.47 | yes |
| 9.5 | 14.800 | 23.28 | −4.684 | 0.61i | 8.408 | 52.16 | 14.06 | −90.92 | −234.00 | no |

Modes that are imaginary or under 0.1 THz are left out of the sums, and take their entropy with them. So the fit uses the longest run of volumes round the static one in which a real lowest mode keeps a third of its frequency, the share that is left out changes by under 0.05%, the cell relaxed, and the results lie on smooth curves.

The static energy is fitted by a third-order Birch–Murnaghan curve, which gives the calculated pressures within 0.02 GPa, and the phonons' free energy by a parabola, which misses it at 300 K by at most 0.078 meV per atom. Their sum F is least at the equilibrium volume. There B = V·∂²F/∂V², α = (∂s/∂V)/B with s the entropy, and Cp = Cv + T·V·B·α².

| T (K) | Volume (Å³/atom) | B (GPa) | α volume (10⁻⁶/K) | The same to first order | Cp (J/(K mol of atoms)) |
| --- | --- | --- | --- | --- | --- |
| 0 | 13.6199 | 70.7 | 0.0 | 0.0 | 0.000 |
| 50 | 13.6203 | 70.7 | 2.4 | −2.2 | 4.083 |
| 75 | 13.6220 | 70.6 | 6.3 | 1.1 | 7.161 |
| 100 | 13.6249 | 70.5 | 10.4 | 5.0 | 9.944 |
| 125 | 13.6288 | 70.4 | 14.2 | 8.5 | 12.329 |
| 150 | 13.6345 | 70.2 | 17.3 | 11.6 | 14.314 |
| 200 | 13.6479 | 69.8 | 22.1 | 16.1 | 17.279 |
| 250 | 13.6643 | 69.4 | 25.3 | 19.0 | 19.285 |
| 300 | 13.6823 | 69.0 | 27.5 | 21.1 | 20.675 |
| 350 | 13.7015 | 68.6 | 29.2 | 22.5 | 21.667 |
| 400 | 13.7221 | 68.2 | 30.4 | 23.5 | 22.394 |
| 450 | 13.7434 | 67.7 | 31.4 | 24.2 | 22.944 |
| 500 | 13.7650 | 67.3 | 32.1 | 24.8 | 23.369 |
| 600 | 13.8104 | 66.4 | 33.4 | 25.6 | 23.981 |
| 700 | 13.8573 | 65.5 | 34.3 | 26.1 | 24.401 |
| 800 | 13.9055 | 64.6 | 35.1 | none | 24.711 |
| 900 | 13.9548 | 63.7 | 35.9 | none | 24.954 |
| 1000 | 14.0056 | 62.8 | 36.5 | none | 25.156 |

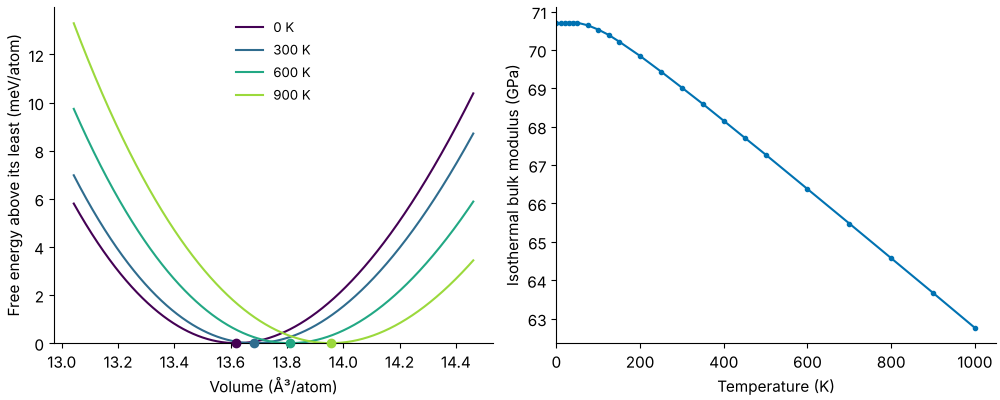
The fitted quasi-harmonic free energy of S1 against volume, each curve measured from its own lowest value, with a dot on each minimum that lies inside the range (left). The bulk modulus is the curvature at the minimum (right).

### Error bars

The first-order calculation was repeated with a supercell of 1320 atoms, a mesh of 8×6×4 and strains of ±1.0%. Its lowest mode is 0.35 THz. At 300 K the two runs give the following.

| Run | α along a (10⁻⁶/K) | along b | along c | α volume | γ = αBV/Cv | Static B (GPa) | Cp (J/(K mol of atoms)) | Entropy (J/(K mol of atoms)) |
| --- | --- | --- | --- | --- | --- | --- | --- | --- |
| Main | 9.38 | 2.39 | 23.45 | 21.06 | 0.61 | 73.28 | 20.81 | 23.77 |
| Repeated | 7.83 | 5.33 | 20.74 | 22.65 | 0.66 | 73.22 | 20.70 | 23.77 |

The fit over volume was repeated without an outer volume.

| Fit | B (GPa) | α volume (10⁻⁶/K) |
| --- | --- | --- |
| All volumes | 69.02 | 27.53 |
| Without the smallest | 68.26 | 27.10 |
| Without the largest | 69.09 | 27.47 |

The potential was tested against r²SCAN+rVV10 in a cell of 44 atoms of S1, at rest and with every atom moved at random by about 0.06 Å along each axis, one way and then the opposite way. The part of the forces that changes sign is harmonic, and the part that keeps its sign is anharmonic.

| Part | DFT's rms force (eV/Å) | The potential's over DFT's, by least squares | Rms miss |
| --- | --- | --- | --- |
| Harmonic | 1.0610 | 0.99 | 3% |
| Anharmonic | 0.2503 | 0.99 | 3% |

Scaling each set of constants to match DFT gives a further row. The expansion goes as the cubic constants over the square of the harmonic ones, γ as their plain ratio, B as the harmonic ones, and the entropy as −1.5R times their logarithm.

| Value | Source | Arithmetic | Change |
| --- | --- | --- | --- |
| Volume expansion, first order (10⁻⁶/K) | supercell, mesh and strain | 22.65 − 21.06 | 1.59 |
| Volume expansion, first order (10⁻⁶/K) | the two theories | 27.53 − 21.06 | 6.47 |
| Volume expansion, first order (10⁻⁶/K) | the potential against DFT | 21.06 × (0.99²/0.99 − 1) | −0.21 |
| Volume expansion, quasi-harmonic over volume (10⁻⁶/K) | the two theories | 21.06 − 27.53 | −6.47 |
| Volume expansion, quasi-harmonic over volume (10⁻⁶/K) | the fit's range | 27.10 − 27.53 | −0.43 |
| Volume expansion, quasi-harmonic over volume (10⁻⁶/K) | the potential against DFT | 27.53 × (0.99²/0.99 − 1) | −0.28 |
| Grüneisen parameter, αBV/Cv | supercell, mesh and strain | 0.66 − 0.61 | 0.05 |
| Grüneisen parameter, αBV/Cv | the two theories | 6.47 × 0.0291, which is BV/Cv in 10⁶ K | 0.19 |
| Grüneisen parameter, αBV/Cv | the potential against DFT | 0.61 × (0.99/0.99 − 1) | 0.00 |
| Cp (J/(K mol of atoms)) | supercell, mesh and strain | 20.70 − 20.81 | −0.11 |
| Cp (J/(K mol of atoms)) | the expansion's bar | 2 × 6.67/87.39 × 0.33, which is Cp − Cv; 87.39 is the sum of the principal expansions without their signs | 0.05 |
| Vibrational entropy (J/(K mol of atoms)) | supercell, mesh and strain | 23.77 − 23.77 | 0.00 |
| Vibrational entropy (J/(K mol of atoms)) | the potential against DFT | 1.5R × ln 0.99 | −0.13 |
| Static bulk modulus (GPa) | supercell, mesh and strain | 73.22 − 73.28 | −0.06 |
| Static bulk modulus (GPa) | the potential against DFT | 73.28 × (1/0.99 − 1) | 0.74 |
| Bulk modulus, quasi-harmonic over volume (GPa) | the fit's range | 68.26 − 69.02 | −0.76 |
| Bulk modulus, quasi-harmonic over volume (GPa) | the potential against DFT | 69.02 × (1/0.99 − 1) | 0.70 |

A value's bar is the root of the sum of the squares of its changes, and at least one in the last place that is printed.

## The polymorph's values

| At 300 K | Value | Error bar | The bar covers |
| --- | --- | --- | --- |
| Volume expansion, first order (10⁻⁶/K) | 21.1 | ±6.7 | supercell, mesh and strain; the two theories; the potential against DFT |
| Volume expansion, quasi-harmonic over volume (10⁻⁶/K) | 27.5 | ±6.5 | the two theories; the fit's range; the potential against DFT |
| Grüneisen parameter, αBV/Cv | 0.61 | ±0.20 | supercell, mesh and strain; the two theories; the potential against DFT |
| Cp (J/(K mol of atoms)) | 20.81 | ±0.12 | supercell, mesh and strain; the expansion's bar |
| Vibrational entropy (J/(K mol of atoms)) | 23.77 | ±0.13 | supercell, mesh and strain; the potential against DFT |
| Static bulk modulus (GPa) | 73.3 | ±0.7 | supercell, mesh and strain; the potential against DFT |
| Bulk modulus, quasi-harmonic over volume (GPa) | 69.0 | ±1.0 | the fit's range; the potential against DFT |
| Cp (J/(g K)) | 0.403 | ±0.002 | supercell, mesh and strain; the expansion's bar |
| Debye temperature of the hot limit, from the mean square frequency (K) | 658 | not calculated | nothing |

The linear expansion of S1 at 300 K, to first order and in 10⁻⁶/K, is:

| Run | Along a | Along b | Along c | Least principal value | Middle | Greatest |
| --- | --- | --- | --- | --- | --- | --- |
| Main | 9.4 | 2.4 | 23.5 | −33.2 | 9.5 | 44.7 |
| Repeated with other settings | 7.8 | 5.3 | 20.7 | −23.7 | 8.8 | 37.6 |

As a test, six supercells were drawn from the harmonic phonons' own distribution of displacements, with zero-point motion. This is the rms force that the harmonic constants miss in them, as a share of the whole, at the first of 100, 300 and 600 K where it passes 40%. The test's supercell is smaller than the phonons', and has harmonic constants of its own. A large share need not shift an element's mean frequency much.

| T (K) | All atoms of S1 | N | F | Al | Dy |
| --- | --- | --- | --- | --- | --- |
| 600 | 35% | 24% | 41% | 26% | 41% |

No bar covers anharmonicity beyond the quasi-harmonic level or the functional's error. The test against DFT enters only as overall ratios of the forces in a fixed cell, and strains nothing, so the potential's error can be far over these bars, most of all in the bulk modulus. Even at 100 K the two routes give 5.0 and 10.4 × 10⁻⁶/K for S1, so their difference may be partly numerical. For Dy in S1 41% of the rms force isn't harmonic at 600 K, so that element's motion is rough from there. No separate long-range electric term is added to the phonons, so the splitting of longitudinal from transverse optical modes is missing at Γ and rough near it. Values above room temperature assume that the phase survives.
